# Inelastic neutron scattering: Cr2SnCl10, polymorph S1

The nominal charges in Cr2SnCl10 are Cr +3, Sn +4 and Cl -1.

The phonons here are calculated in the learned interatomic potential that was used for the structure search.

A neutron that creates a phonon loses that phonon's energy, so the scattering at each momentum transfer Q maps the spectrum. For one mode of angular frequency ω and eigenvector e, the strength is |Σ b·exp(−Q·U·Q/2)·(Q·e)/√m|²·(n + 1)·ħ/(2ω). Σ runs over the primitive cell's N atoms, b is the natural element's coherent scattering length in pymatgen's table, U the atom's mean square displacement, m its mass and n the mode's occupation. The dynamical matrix is taken at Q with the atoms' positions in its phases, so e already holds the phase factor through which the atoms interfere. S(Q, E) is the sum of the strengths in an energy bin, averaged over the directions of Q, and divided by N and by the bin's width. Modes under 0.1 THz are left out.

## Polymorph S1

The phonons are the learned potential's, from a supercell of 1612 atoms. In each of 40 shells of Q, 0.25 1/Å thick, 100 vectors were drawn at random. The table gives S(Q, E) in thousandths of fm² per meV and atom, averaged over ranges of Q in 1/Å. Empty rows are skipped. Below the optical modes the scattering comes from few of the vectors, and is the least sure. Warming fills the low modes, but its thermal factor also weakens every one-phonon line, so the warm spectrum can lie under the cold one at high energies.

| Energy (meV) | 20 K, Q 0 to 2 | 20 K, Q 2 to 4 | 20 K, Q 4 to 6 | 20 K, Q 6 to 8 | 20 K, Q 8 to 10 | 300 K, Q 2 to 10 |
| --- | --- | --- | --- | --- | --- | --- |
| 0.0 to 1.3 | 5.0 | 67.4 | 112.2 | 382.4 | 323.9 | 648.3 |
| 1.3 to 2.7 | 71.7 | 590.8 | 1161.8 | 1844.7 | 2444.7 | 1491.6 |
| 2.7 to 4.0 | 59.6 | 447.0 | 977.8 | 1441.5 | 1897.8 | 946.5 |
| 4.0 to 5.4 | 16.9 | 185.8 | 392.9 | 589.5 | 740.0 | 571.4 |
| 5.4 to 6.7 | 21.2 | 183.6 | 443.5 | 682.7 | 906.0 | 554.4 |
| 6.7 to 8.0 | 16.7 | 145.5 | 320.1 | 556.1 | 738.9 | 457.8 |
| 8.0 to 9.4 | 11.0 | 79.0 | 208.1 | 335.1 | 474.1 | 250.2 |
| 9.4 to 10.7 | 3.3 | 32.1 | 80.1 | 157.5 | 214.3 | 158.2 |
| 10.7 to 12.1 | 7.1 | 43.4 | 107.6 | 190.0 | 242.8 | 123.2 |
| 12.1 to 13.4 | 11.5 | 83.4 | 207.9 | 322.4 | 392.3 | 135.2 |
| 13.4 to 14.7 | 13.8 | 119.3 | 308.0 | 529.2 | 691.2 | 304.2 |
| 14.7 to 16.1 | 14.7 | 118.2 | 268.4 | 467.8 | 602.4 | 191.9 |
| 16.1 to 17.4 | 14.2 | 111.2 | 280.1 | 423.3 | 599.6 | 199.9 |
| 17.4 to 18.8 | 11.6 | 67.5 | 171.0 | 290.6 | 450.4 | 208.9 |
| 18.8 to 20.1 | 3.8 | 25.2 | 73.0 | 115.2 | 165.1 | 80.9 |
| 20.1 to 21.4 | 1.4 | 10.8 | 28.8 | 38.2 | 73.3 | 31.4 |
| 21.4 to 22.8 | 6.7 | 38.4 | 92.7 | 148.0 | 269.2 | 101.0 |
| 22.8 to 24.1 | 3.6 | 28.0 | 69.6 | 122.2 | 189.1 | 72.2 |
| 24.1 to 25.5 | 3.0 | 26.0 | 55.5 | 100.4 | 146.3 | 61.6 |
| 25.5 to 26.8 | 1.5 | 9.6 | 22.5 | 47.4 | 73.1 | 27.6 |
| 29.5 to 30.8 | 0.0 | 1.3 | 2.9 | 8.9 | 5.7 | 3.5 |
| 30.8 to 32.1 | 5.2 | 54.1 | 124.7 | 244.4 | 354.5 | 134.2 |
| 32.1 to 33.5 | 5.9 | 48.5 | 122.5 | 252.2 | 339.4 | 125.6 |
| 33.5 to 34.8 | 1.6 | 13.9 | 35.9 | 63.1 | 85.6 | 32.9 |
| 36.2 to 37.5 | 6.0 | 29.2 | 58.8 | 122.6 | 173.6 | 58.1 |
| 37.5 to 38.8 | 7.7 | 36.7 | 95.7 | 166.1 | 261.4 | 87.8 |
| 40.2 to 41.5 | 2.3 | 11.1 | 35.8 | 55.5 | 83.5 | 28.0 |
| 41.5 to 42.9 | 0.9 | 3.4 | 9.5 | 17.9 | 30.1 | 8.7 |
| 42.9 to 44.2 | 2.1 | 5.7 | 21.6 | 32.6 | 59.3 | 17.3 |
| 44.2 to 45.5 | 1.4 | 4.7 | 17.4 | 28.5 | 43.7 | 13.2 |
| 45.5 to 46.9 | 5.8 | 26.6 | 75.6 | 138.6 | 181.8 | 32.4 |
| 46.9 to 48.2 | 1.5 | 5.9 | 20.9 | 34.5 | 47.2 | 14.5 |
| 48.2 to 49.6 | 1.2 | 7.3 | 16.2 | 29.1 | 32.5 | 3.9 |
| 49.6 to 50.9 | 5.7 | 27.5 | 76.6 | 114.4 | 144.6 | 11.5 |
| 50.9 to 52.2 | 0.8 | 4.1 | 9.1 | 16.7 | 20.2 | 1.6 |

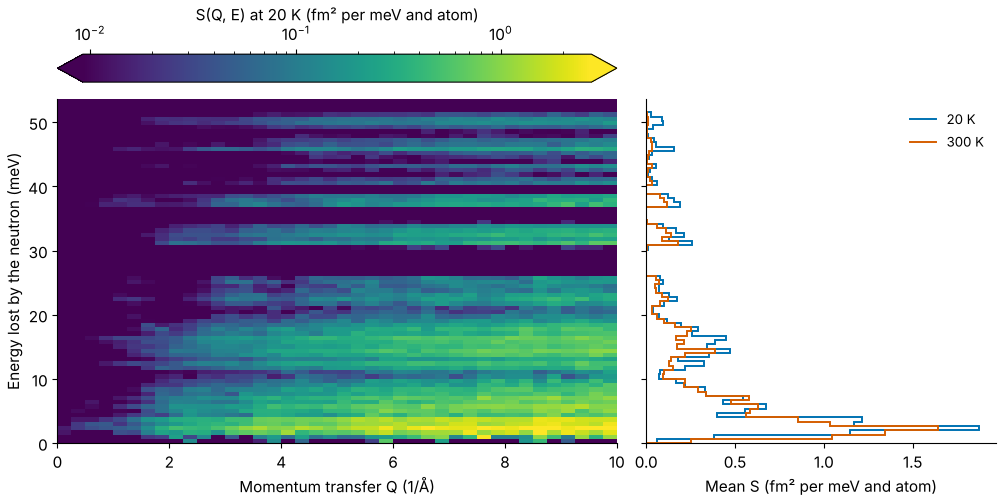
The coherent one-phonon scattering by a powder of S1 at 20 K (left, on a logarithmic scale), and its mean over Q from 2 to 10 1/Å at two temperatures (right). The speckle comes from sampling 100 vectors in each shell of Q.

These are the peaks of the mean spectrum at 20 K. A peak is a bin, 0.67 meV wide, that stands over three combined standard errors above the dip between it and any higher one. The search starts after the first bin that lies wholly above 0.1 THz, and at most the ten highest are listed.

| Energy (meV) | THz | S (fm² per meV and atom) | Standard error of S over ten batches of directions |
| --- | --- | --- | --- |
| 2.3 | 0.57 | 1.8744 | ±0.0510 |
| 5.7 | 1.38 | 0.6732 | ±0.0235 |
| 7.0 | 1.70 | 0.5441 | ±0.0198 |
| 12.4 | 3.00 | 0.3260 | ±0.0088 |
| 14.4 | 3.48 | 0.4690 | ±0.0126 |
| 16.4 | 3.97 | 0.4480 | ±0.0075 |
| 22.4 | 5.43 | 0.1716 | ±0.0048 |
| 31.1 | 7.53 | 0.2597 | ±0.0044 |
| 32.5 | 7.85 | 0.2133 | ±0.0068 |
| 37.2 | 8.99 | 0.1921 | ±0.0049 |

## Limits

As a test, six supercells were drawn from the harmonic phonons' own distribution of displacements, with zero-point motion. This is the rms force that the harmonic constants miss in them, as a share of the whole, at the first of 100, 300 and 600 K where it passes 40%. The test's supercell is smaller than the phonons', and has harmonic constants of its own. A large share need not shift an element's mean frequency much.

| T (K) | All atoms of S1 | Cl | Cr | Sn |
| --- | --- | --- | --- | --- |
| 300 | 46% | 53% | 22% | 45% |

The bars cover the sampling alone. Incoherent scattering, absorption, scattering by several phonons and the modes' widths are left out, as is which Q and E an instrument can reach. In S1 46% of the rms force at 300 K isn't harmonic, so its values at that temperature and above are rough. No separate long-range electric term is added to the phonons, so the splitting of longitudinal from transverse optical modes is missing at Γ and rough near it. The potential has no spins, and magnetic scattering is left out.
